# Carrier masses and polarons: K2CrPdO5, polymorph S43

The bands are VASP's, in r²SCAN, with a Hubbard U where the polymorph has one.

The nominal charges in K2CrPdO5 are K +1, Cr +6, Pd +2 and O -2.

## Carrier masses and polarons of K2CrPdO5 (S43)

The values are those of state S43, which stands for the polymorph.

### The bands

The cell, in Å, is the one relaxed in r²SCAN+rVV10, with 36 atoms. Tensors below are in its Cartesian frame, directions in square brackets are the nearest short multiples of its vectors, within 8°, and k-points are fractions of its reciprocal vectors.

```
    0.0000    -5.4407     0.0000
   -7.1805     0.0000     0.0132
    0.0840     0.0000   -13.8572
```

The density was found in r²SCAN without spin–orbit coupling, in VASP, with plane waves to 500 eV on a 5×4×2 mesh. rVV10, which serves the forces, is left out.

VASP printed these iterations, with the energy, its change and the residuals:

```
       N       E                     dE             d eps       ncg     rms          rms(c)
DAV:   1    -0.406270101026E+03   -0.40627E+03   -0.10059E+01 12424   0.486E+01    0.141E+01
DAV:   2    -0.415209018444E+03   -0.89389E+01   -0.14758E+01 12848   0.891E+01    0.471E+01
DAV:   3    -0.403024194242E+03    0.12185E+02   -0.93568E+00 12312   0.768E+01    0.799E+00
DAV:   4    -0.403172959715E+03   -0.14877E+00   -0.31081E+00 12920   0.228E+01    0.486E+00
DAV:   5    -0.402923098179E+03    0.24986E+00   -0.72785E-01 13304   0.124E+01    0.291E+00
DAV:   6    -0.402830129430E+03    0.92969E-01   -0.22857E-01 12888   0.464E+00    0.165E+00
DAV:   7    -0.402811367073E+03    0.18762E-01   -0.58351E-02 13208   0.219E+00    0.106E+00
DAV:   8    -0.402803888238E+03    0.74788E-02   -0.26003E-02 12880   0.142E+00    0.676E-01
DAV:   9    -0.402803778974E+03    0.10926E-03   -0.15262E-02 12728   0.931E-01    0.302E-01
DAV:  10    -0.402803345298E+03    0.43368E-03   -0.42260E-03 11576   0.740E-01    0.148E-01
DAV:  11    -0.402803299721E+03    0.45577E-04   -0.68855E-04  9216   0.241E-01    0.715E-02
DAV:  12    -0.402803289227E+03    0.10494E-04   -0.68138E-05  4824   0.127E-01    0.377E-02
DAV:  13    -0.402803298491E+03   -0.92640E-05   -0.63573E-05  4392   0.105E-01    0.128E-02
DAV:  14    -0.402803301558E+03   -0.30665E-05   -0.40249E-05  4392   0.853E-02
   1 F= -.40280330E+03 E0= -.40280330E+03  d E =-.146515E-15
```

Transport needs the bands' slopes within a few kT of each edge, which a uniform mesh smooths over where a valley is narrow. So the levels were found on an 8×6×4 mesh. No band bends sharply enough near an edge to need a finer spacing there. The mesh has 70 distinct k-points. 12 valence and 12 conduction bands come within 1.2 eV of the edges, and BoltzTraP2 fitted each by a Fourier series that reaches 102 Å in real space. The density, the levels and the fit took 3912 s on 16 CPUs (AMD EPYC).

These are the levels in eV that VASP returned at those k-points, beginning with the nearest to either edge. V1 is the highest valence level and C1 the lowest conduction level.

| k | V3 | V2 | V1 | C1 | C2 | C3 |
| --- | --- | --- | --- | --- | --- | --- |
| (0, 0, 0.5) | 3.5381 | 3.5855 | 3.6282 | 4.7467 | 4.7574 | 4.8550 |
| (0, 0.167, 0.5) | 3.5454 | 3.5838 | 3.6241 | 4.7399 | 4.7622 | 4.8374 |
| (0.25, 0.167, −0.25) | 3.5313 | 3.5658 | 3.5839 | 4.6513 | 4.7078 | 4.8157 |
| (0.125, 0, 0.5) | 3.5256 | 3.5909 | 3.6220 | 4.6920 | 4.7248 | 4.8460 |
| (0.25, 0.333, −0.25) | 3.5398 | 3.5638 | 3.5781 | 4.6520 | 4.7159 | 4.8226 |
| (0, 0, 0.25) | 3.5380 | 3.5913 | 3.6218 | 4.7474 | 4.7568 | 4.8566 |
| (0.25, 0.5, 0) | 3.5520 | 3.5573 | 3.5788 | 4.6522 | 4.7168 | 4.8216 |
| (0.25, 0.333, 0) | 3.5456 | 3.5605 | 3.5812 | 4.6524 | 4.7133 | 4.8203 |
| (0, 0.167, −0.25) | 3.5455 | 3.5890 | 3.6191 | 4.7361 | 4.7680 | 4.8342 |
| (0.25, 0.167, 0) | 3.5394 | 3.5642 | 3.5841 | 4.6553 | 4.7057 | 4.8084 |
| (0.125, 0.167, 0.5) | 3.5319 | 3.5918 | 3.6184 | 4.6915 | 4.7238 | 4.8447 |
| (0.125, 0, 0.25) | 3.5299 | 3.5945 | 3.6173 | 4.6969 | 4.7224 | 4.8371 |
| (0, 0.167, 0.25) | 3.5450 | 3.5897 | 3.6170 | 4.7399 | 4.7625 | 4.8429 |
| (0, 0.333, 0.5) | 3.5595 | 3.5822 | 3.6157 | 4.7342 | 4.7590 | 4.8191 |
| (0.125, 0.167, −0.25) | 3.5323 | 3.5935 | 3.6157 | 4.6852 | 4.7328 | 4.8391 |
| (0.25, 0, 0) | 3.5369 | 3.5666 | 3.5850 | 4.6599 | 4.6991 | 4.8005 |
| (0.25, 0, 0.5) | 3.5210 | 3.5662 | 3.5870 | 4.6599 | 4.6911 | 4.8159 |
| (0.25, 0, 0.25) | 3.5306 | 3.5665 | 3.5861 | 4.6600 | 4.6949 | 4.8054 |
| (0.125, 0.167, 0.25) | 3.5355 | 3.5959 | 3.6129 | 4.7016 | 4.7156 | 4.8386 |
| (0.25, 0.5, 0.25) | 3.5491 | 3.5604 | 3.5754 | 4.6611 | 4.7099 | 4.8249 |
| (0.25, 0.167, 0.5) | 3.5264 | 3.5667 | 3.5830 | 4.6619 | 4.6941 | 4.8185 |
| (0, 0.5, 0.5) | 3.5664 | 3.5822 | 3.6117 | 4.7332 | 4.7529 | 4.8118 |
| (0, 0.333, −0.25) | 3.5593 | 3.5862 | 3.6114 | 4.7253 | 4.7734 | 4.8145 |
| (0.125, 0.333, 0.5) | 3.5413 | 3.5949 | 3.6114 | 4.6935 | 4.7164 | 4.8444 |
| (0.125, 0.333, −0.25) | 3.5408 | 3.5947 | 3.6099 | 4.6782 | 4.7342 | 4.8399 |
| (0, 0.333, 0.25) | 3.5589 | 3.5869 | 3.6095 | 4.7300 | 4.7650 | 4.8209 |
| (0.125, 0, 0) | 3.5319 | 3.6016 | 3.6092 | 4.7032 | 4.7186 | 4.8335 |
| (0, 0, 0) | 3.5381 | 3.6036 | 3.6091 | 4.7482 | 4.7561 | 4.8604 |
| (0.125, 0.5, 0.5) | 3.5449 | 3.5968 | 3.6083 | 4.7005 | 4.7057 | 4.8436 |
| (0.125, 0.167, 0) | 3.5358 | 3.5999 | 3.6078 | 4.6911 | 4.7288 | 4.8354 |
| (0.125, 0.333, 0.25) | 3.5440 | 3.5978 | 3.6070 | 4.6934 | 4.7168 | 4.8441 |
| (0, 0.5, 0.25) | 3.5658 | 3.5856 | 3.6067 | 4.7228 | 4.7686 | 4.8092 |
| (0, 0.167, 0) | 3.5450 | 3.6007 | 3.6059 | 4.7361 | 4.7683 | 4.8392 |
| (0.125, 0.5, 0.25) | 3.5469 | 3.5976 | 3.6057 | 4.6819 | 4.7252 | 4.8411 |
| (0.25, 0.333, 0.5) | 3.5386 | 3.5664 | 3.5748 | 4.6690 | 4.6979 | 4.8307 |
| (0.25, 0.167, 0.25) | 3.5364 | 3.5653 | 3.5833 | 4.6691 | 4.6886 | 4.8096 |
| (0.125, 0.333, 0) | 3.5440 | 3.5985 | 3.6046 | 4.6785 | 4.7341 | 4.8403 |
| (0.25, 0.333, 0.25) | 3.5451 | 3.5618 | 3.5789 | 4.6705 | 4.6944 | 4.8248 |
| (0.125, 0.5, 0) | 3.5483 | 3.6000 | 3.6014 | 4.6736 | 4.7343 | 4.8424 |
| (0, 0.333, 0) | 3.5585 | 3.5958 | 3.5999 | 4.7229 | 4.7779 | 4.8160 |
| (0.25, 0.5, 0.5) | 3.5460 | 3.5653 | 3.5699 | 4.6753 | 4.6976 | 4.8294 |
| (0, 0.5, 0) | 3.5651 | 3.5937 | 3.5967 | 4.7167 | 4.7810 | 4.8068 |
| (0.375, 0, 0) | 3.4992 | 3.5213 | 3.5551 | 4.6925 | 4.7445 | 4.7809 |
| (0.375, 0, 0.25) | 3.4945 | 3.5236 | 3.5523 | 4.6957 | 4.7329 | 4.7828 |
| (0.375, 0.167, −0.25) | 3.4964 | 3.5230 | 3.5550 | 4.6966 | 4.7494 | 4.7918 |
| (0.375, 0.167, 0) | 3.4992 | 3.5200 | 3.5591 | 4.6993 | 4.7474 | 4.7877 |
| (0.375, 0, 0.5) | 3.4831 | 3.5262 | 3.5492 | 4.7013 | 4.7208 | 4.7872 |
| (0.375, 0.5, 0) | 3.4993 | 3.5262 | 3.5691 | 4.7279 | 4.7671 | 4.7891 |
| (0.375, 0.167, 0.5) | 3.4867 | 3.5270 | 3.5515 | 4.7062 | 4.7346 | 4.7886 |
| (0.375, 0.333, 0) | 3.4992 | 3.5223 | 3.5660 | 4.7177 | 4.7559 | 4.7947 |
| (0.375, 0.5, 0.25) | 3.4974 | 3.5295 | 3.5656 | 4.7324 | 4.7646 | 4.7922 |
| (0.375, 0.333, 0.25) | 3.4958 | 3.5260 | 3.5633 | 4.7341 | 4.7389 | 4.7972 |
| (0.375, 0.167, 0.25) | 3.4944 | 3.5233 | 3.5565 | 4.7117 | 4.7296 | 4.7851 |
| (0.375, 0.5, 0.5) | 3.4935 | 3.5332 | 3.5615 | 4.7375 | 4.7620 | 4.7952 |
| (0.375, 0.333, −0.25) | 3.4978 | 3.5262 | 3.5612 | 4.7144 | 4.7663 | 4.7941 |
| (0.375, 0.333, 0.5) | 3.4920 | 3.5306 | 3.5576 | 4.7234 | 4.7560 | 4.7969 |
| (0.5, 0.5, 0.5) | 3.4634 | 3.5512 | 3.5512 | 4.7660 | 4.7660 | 4.8199 |
| (0.5, 0.5, 0.25) | 3.4623 | 3.5509 | 3.5509 | 4.7677 | 4.7677 | 4.8157 |
| (0.5, 0.5, 0) | 3.4614 | 3.5506 | 3.5506 | 4.7696 | 4.7696 | 4.8115 |
| (0.5, 0.333, 0.25) | 3.4598 | 3.5470 | 3.5470 | 4.7579 | 4.7579 | 4.8128 |
| (0.5, 0.333, 0.5) | 3.4617 | 3.5466 | 3.5466 | 4.7593 | 4.7593 | 4.8137 |
| (0.5, 0.333, 0) | 3.4597 | 3.5464 | 3.5464 | 4.7599 | 4.7599 | 4.8086 |
| (0.5, 0.333, −0.25) | 3.4614 | 3.5460 | 3.5460 | 4.7614 | 4.7614 | 4.8093 |
| (0.5, 0, 0.5) | 3.4574 | 3.5325 | 3.5325 | 4.7316 | 4.7316 | 4.8034 |
| (0.5, 0, 0.25) | 3.4574 | 3.5329 | 3.5329 | 4.7319 | 4.7319 | 4.8020 |
| (0.5, 0, 0) | 3.4573 | 3.5330 | 3.5330 | 4.7322 | 4.7322 | 4.8006 |
| (0.5, 0.167, 0.25) | 3.4572 | 3.5378 | 3.5378 | 4.7407 | 4.7407 | 4.8052 |
| (0.5, 0.167, 0) | 3.4577 | 3.5376 | 3.5376 | 4.7412 | 4.7412 | 4.8030 |
| (0.5, 0.167, 0.5) | 3.4587 | 3.5373 | 3.5373 | 4.7417 | 4.7417 | 4.8058 |
| (0.5, 0.167, −0.25) | 3.4592 | 3.5372 | 3.5372 | 4.7422 | 4.7422 | 4.8036 |

BoltzTraP2 returned 3.6282 eV for the valence band's top and 4.6456 eV for the conduction band's bottom. Their difference is a gap of 1.017 eV, against 1.025 eV in the run that relaxed the cell, which had rVV10 and other settings. A semilocal gap is too narrow, and a hybrid functional widens it by mixing in exact exchange. In separate runs in our DFT code, the dielectric-dependent hybrid of r²SCAN made this state's gap 1.319 eV wider than r²SCAN did, so for transport the two sides were moved that much further apart. That matters only for carriers that heat excites across it, and leaves the masses as they are.

A series can swing between its points, so 40 further k-points beside the edges were calculated and kept out of the fit:

| k | V1 calculated | V1 fitted | C1 calculated | C1 fitted |
| --- | --- | --- | --- | --- |
| (0.009, −0.005, 0.261) | 3.6223 | 3.6224 | 4.7467 | 4.7469 |
| (0.006, 0.026, 0.222) | 3.6200 | 3.6197 | 4.7475 | 4.7474 |
| (−0.024, 0.016, 0.321) | 3.6246 | 3.6250 | 4.7443 | 4.7444 |
| (−0.044, 0.068, 0.193) | 3.6176 | 3.6171 | 4.7390 | 4.7392 |
| (0.009, −0.005, −0.489) | 3.6282 | 3.6282 | 4.7462 | 4.7463 |
| (0.006, 0.026, 0.472) | 3.6279 | 3.6280 | 4.7462 | 4.7462 |
| (−0.024, 0.016, −0.429) | 3.6275 | 3.6279 | 4.7432 | 4.7436 |
| (−0.044, 0.068, 0.443) | 3.6265 | 3.6270 | 4.7359 | 4.7365 |
| (0.009, 0.162, −0.489) | 3.6244 | 3.6244 | 4.7396 | 4.7396 |
| (0.006, 0.193, 0.472) | 3.6226 | 3.6227 | 4.7390 | 4.7388 |
| (−0.024, 0.183, −0.429) | 3.6231 | 3.6236 | 4.7351 | 4.7353 |
| (−0.044, 0.235, 0.443) | 3.6198 | 3.6203 | 4.7310 | 4.7304 |
| (0.009, 0.162, −0.239) | 3.6188 | 3.6187 | 4.7359 | 4.7361 |
| (0.006, 0.193, −0.278) | 3.6192 | 3.6195 | 4.7343 | 4.7341 |
| (−0.024, 0.183, −0.179) | 3.6152 | 3.6142 | 4.7315 | 4.7314 |
| (−0.044, 0.235, −0.307) | 3.6182 | 3.6189 | 4.7232 | 4.7236 |
| (0.134, −0.005, −0.489) | 3.6207 | 3.6204 | 4.6875 | 4.6871 |
| (0.131, 0.026, 0.472) | 3.6209 | 3.6207 | 4.6890 | 4.6888 |
| (0.101, 0.016, −0.429) | 3.6243 | 3.6249 | 4.7054 | 4.7063 |
| (0.081, 0.068, 0.443) | 3.6251 | 3.6258 | 4.7177 | 4.7190 |
| (0.259, 0.162, 0.011) | 3.5814 | 3.5822 | 4.6564 | 4.6568 |
| (0.256, 0.193, −0.028) | 3.5818 | 3.5824 | 4.6539 | 4.6537 |
| (0.226, 0.183, 0.071) | 3.5908 | 3.5891 | 4.6591 | 4.6596 |
| (0.206, 0.235, −0.057) | 3.5958 | 3.5931 | 4.6534 | 4.6518 |
| (0.259, 0.162, −0.239) | 3.5809 | 3.5816 | 4.6521 | 4.6522 |
| (0.256, 0.193, −0.278) | 3.5806 | 3.5812 | 4.6520 | 4.6522 |
| (0.226, 0.183, −0.179) | 3.5918 | 3.5901 | 4.6507 | 4.6496 |
| (0.206, 0.235, −0.307) | 3.5967 | 3.5942 | 4.6533 | 4.6527 |
| (0.259, 0.329, 0.011) | 3.5789 | 3.5798 | 4.6546 | 4.6554 |
| (0.256, 0.359, −0.028) | 3.5788 | 3.5795 | 4.6527 | 4.6527 |
| (0.226, 0.349, 0.071) | 3.5874 | 3.5853 | 4.6536 | 4.6534 |
| (0.206, 0.401, −0.057) | 3.5919 | 3.5886 | 4.6492 | 4.6467 |
| (0.259, 0.329, −0.239) | 3.5756 | 3.5766 | 4.6531 | 4.6533 |
| (0.256, 0.359, −0.278) | 3.5745 | 3.5753 | 4.6556 | 4.6564 |
| (0.226, 0.349, −0.179) | 3.5866 | 3.5844 | 4.6484 | 4.6467 |
| (0.206, 0.401, −0.307) | 3.5905 | 3.5869 | 4.6565 | 4.6565 |
| (0.259, 0.495, 0.011) | 3.5766 | 3.5776 | 4.6545 | 4.6553 |
| (0.256, −0.474, −0.028) | 3.5772 | 3.5780 | 4.6542 | 4.6548 |
| (0.226, −0.484, 0.071) | 3.5853 | 3.5828 | 4.6494 | 4.6476 |
| (0.206, −0.432, −0.057) | 3.5913 | 3.5878 | 4.6514 | 4.6495 |

Over all the bands, weighted by how near each level is to its edge, the root mean square miss is 1.3 meV. The series overshoots the calculated edges by 6 meV at most.

### Valleys and band edges

A valley is a minimum of a band's distance from the gap. Minima with a barrier of under 15 meV between them count as one valley, which is placed at a point of symmetry if it holds one, and its depth is that of its lowest point. These lie within 0.3 eV of their edge. Copies are those that symmetry makes, less any that are joined in that way, and more copies or bands hold more carriers at the same energy.

| Carriers | k | Depth (eV) | Copies | Bands |
| --- | --- | --- | --- | --- |
| holes | (0, 0, 0.5) | 0.000 | 1 | 1 |
| holes | (0, 0, 0) | 0.025 | 1 | 1 |
| holes | (0, 0.5, 0.5) | 0.062 | 1 | 1 |
| holes | (0.5, 0.5, 0.5) | 0.077 | 1 | 1 |
| holes | (0, 0.5, 0) | 0.078 | 1 | 1 |
| electrons | (0.222, 0.35, −0.111) | 0.000 | 2 | 1 |
| electrons | (0.222, 0.2, 0.306) | 0.040 | 2 | 1 |
| electrons | (0.361, 0.017, 0.056) | 0.134 | 2 | 1 |
| electrons | (0.5, 0, 0) | 0.147 | 1 | 1 |
| electrons | (0, 0.5, 0) | 0.161 | 1 | 1 |
| electrons | (0, 0.5, 0) | 0.213 | 1 | 1 |
| electrons | (0, 0.5, 0.5) | 0.247 | 1 | 1 |
| electrons | (0.5, 0, 0.5) | 0.255 | 1 | 1 |

The highest valence band is 0.10 eV wide among the calculated points, and the lowest conduction band 0.12 eV.

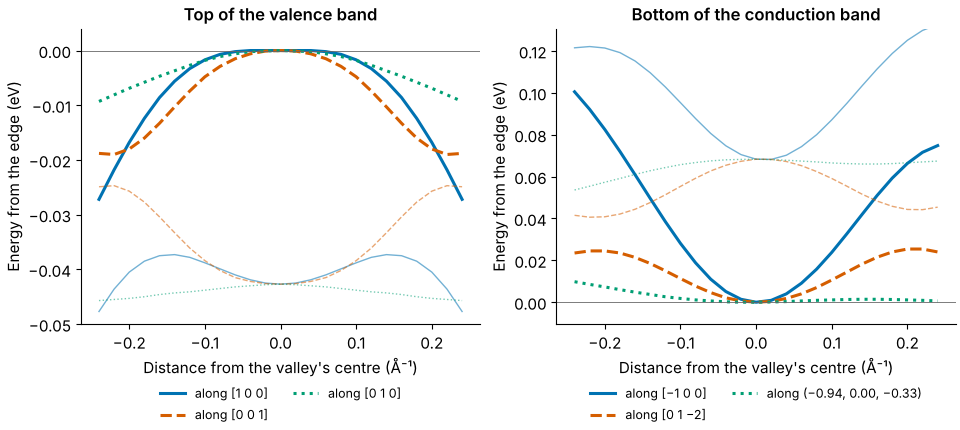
The interpolated bands of K2CrPdO5 (S43) near each edge, in r²SCAN, along the three principal axes of that side's conductivity. Thick lines are the band at the edge, and thin ones any of the next three that come into view. The two panels have their own scales.

The band at the holes' edge, in eV from that edge, through k = (0, 0, 0.5):

| Distance (Å⁻¹) | Along [1 0 0] | Along [0 0 1] | Along [0 1 0] |
| --- | --- | --- | --- |
| −0.24 | −0.0272 | −0.0188 | −0.0093 |
| −0.22 | −0.0218 | −0.0190 | −0.0081 |
| −0.20 | −0.0168 | −0.0180 | −0.0069 |
| −0.18 | −0.0124 | −0.0160 | −0.0058 |
| −0.16 | −0.0086 | −0.0133 | −0.0047 |
| −0.14 | −0.0056 | −0.0103 | −0.0037 |
| −0.12 | −0.0033 | −0.0074 | −0.0027 |
| −0.10 | −0.0017 | −0.0048 | −0.0018 |
| −0.08 | −0.0007 | −0.0029 | −0.0011 |
| −0.06 | −0.0002 | −0.0015 | −0.0006 |
| −0.04 | 0.0000 | −0.0006 | −0.0002 |
| −0.02 | 0.0000 | −0.0001 | −0.0001 |
| 0.00 | 0.0000 | 0.0000 | 0.0000 |
| 0.02 | 0.0000 | −0.0001 | −0.0001 |
| 0.04 | 0.0000 | −0.0006 | −0.0002 |
| 0.06 | −0.0002 | −0.0015 | −0.0006 |
| 0.08 | −0.0007 | −0.0029 | −0.0011 |
| 0.10 | −0.0017 | −0.0048 | −0.0018 |
| 0.12 | −0.0033 | −0.0074 | −0.0027 |
| 0.14 | −0.0056 | −0.0103 | −0.0037 |
| 0.16 | −0.0086 | −0.0133 | −0.0047 |
| 0.18 | −0.0124 | −0.0160 | −0.0058 |
| 0.20 | −0.0168 | −0.0180 | −0.0069 |
| 0.22 | −0.0218 | −0.0190 | −0.0081 |
| 0.24 | −0.0272 | −0.0188 | −0.0093 |

Its rise is its mean move away from the gap at ±0.04 Å⁻¹, and a parabola has m/mₑ = 3.81 eV Å² × k² over that rise. These masses are the fitted series' at this one point, and the next section's average over all the warm carriers. A rise that is smaller than the fit's miss of 1.3 meV gives only a rough one.

| Along | Rise (meV) | Mass (mₑ) |
| --- | --- | --- |
| [1 0 0] | 0.00 | flat |
| [0 0 1] | 0.60 | 10 |
| [0 1 0] | 0.20 | flat |

The band at the electrons' edge, in eV from that edge, through k = (0.222, 0.35, −0.111):

| Distance (Å⁻¹) | Along [−1 0 0] | Along [0 1 −2] | Along (−0.94, 0.00, −0.33) |
| --- | --- | --- | --- |
| −0.24 | 0.1005 | 0.0235 | 0.0098 |
| −0.22 | 0.0921 | 0.0245 | 0.0085 |
| −0.20 | 0.0825 | 0.0245 | 0.0073 |
| −0.18 | 0.0720 | 0.0235 | 0.0060 |
| −0.16 | 0.0609 | 0.0214 | 0.0048 |
| −0.14 | 0.0496 | 0.0185 | 0.0037 |
| −0.12 | 0.0385 | 0.0150 | 0.0026 |
| −0.10 | 0.0281 | 0.0113 | 0.0018 |
| −0.08 | 0.0188 | 0.0077 | 0.0011 |
| −0.06 | 0.0110 | 0.0046 | 0.0006 |
| −0.04 | 0.0051 | 0.0021 | 0.0002 |
| −0.02 | 0.0014 | 0.0006 | 0.0000 |
| 0.00 | 0.0000 | 0.0000 | 0.0000 |
| 0.02 | 0.0009 | 0.0004 | 0.0001 |
| 0.04 | 0.0040 | 0.0018 | 0.0003 |
| 0.06 | 0.0091 | 0.0040 | 0.0006 |
| 0.08 | 0.0158 | 0.0070 | 0.0009 |
| 0.10 | 0.0238 | 0.0106 | 0.0011 |
| 0.12 | 0.0327 | 0.0144 | 0.0013 |
| 0.14 | 0.0419 | 0.0182 | 0.0014 |
| 0.16 | 0.0510 | 0.0215 | 0.0014 |
| 0.18 | 0.0593 | 0.0240 | 0.0013 |
| 0.20 | 0.0663 | 0.0254 | 0.0011 |
| 0.22 | 0.0716 | 0.0254 | 0.0009 |
| 0.24 | 0.0748 | 0.0240 | 0.0006 |

Its rises and masses are found in the same way. A rise that is smaller than the fit's miss gives only a rough mass.

| Along | Rise (meV) | Mass (mₑ) |
| --- | --- | --- |
| [−1 0 0] | 4.55 | 1.3 |
| [0 1 −2] | 1.95 | 3.1 |
| (−0.94, 0.00, −0.33) | 0.25 | 24 |

### Effective masses

The mass that counts for conduction averages over every valley and band that the carriers occupy. With one time τ between collisions, σ = ne²τ/m, so the calculated σ/τ and n give the tensor 1/m without any knowledge of τ.

For holes at 300 K, BoltzTraP2 returned these densities and conductivities, with σ/τ in 10¹⁶ S/(m s):

| Fermi level into the band (eV) | Holes per cm³ | xx | xy | xz | yy | yz | zz |
| --- | --- | --- | --- | --- | --- | --- | --- |
| −0.300 | 1.46×10¹⁶ | 0.0002 | 0.0000 | 0.0000 | 0.0045 | 0.0000 | 0.0006 |
| −0.280 | 3.16×10¹⁶ | 0.0004 | 0.0000 | −0.0001 | 0.0097 | 0.0000 | 0.0013 |
| −0.260 | 6.86×10¹⁶ | 0.0009 | 0.0000 | −0.0001 | 0.0210 | 0.0000 | 0.0028 |
| −0.240 | 1.49×10¹⁷ | 0.0021 | 0.0000 | −0.0003 | 0.0454 | 0.0000 | 0.0060 |
| −0.220 | 3.22×10¹⁷ | 0.0045 | 0.0000 | −0.0005 | 0.0985 | 0.0000 | 0.0130 |
| −0.200 | 6.98×10¹⁷ | 0.0097 | 0.0000 | −0.0012 | 0.2135 | 0.0000 | 0.0283 |
| −0.180 | 1.51×10¹⁸ | 0.0209 | 0.0000 | −0.0025 | 0.4626 | 0.0000 | 0.0613 |
| −0.160 | 3.28×10¹⁸ | 0.0453 | 0.0000 | −0.0055 | 1.0023 | 0.0000 | 0.1326 |
| −0.140 | 7.10×10¹⁸ | 0.0980 | 0.0000 | −0.0119 | 2.1703 | 0.0000 | 0.2869 |
| −0.120 | 1.54×10¹⁹ | 0.2117 | 0.0000 | −0.0257 | 4.6938 | 0.0000 | 0.6188 |
| −0.100 | 3.32×10¹⁹ | 0.4553 | 0.0000 | −0.0550 | 10.1252 | 0.0000 | 1.3274 |
| −0.080 | 7.13×10¹⁹ | 0.9701 | 0.0000 | −0.1161 | 21.7200 | 0.0000 | 2.8134 |

Between those rows, the 1.0×10¹⁷ holes per cm³ of a net doping of 10¹⁷ have this σ/τ, in the same unit:

```
    0.001382     0.000000    -0.000168
    0.000000     0.030564     0.000000
   -0.000168     0.000000     0.004049
```

Dividing by ne²/mₑ = 0.2818, also in that unit, gives 1/m in 1/mₑ:

```
    0.00491     0.00000    -0.00060
    0.00000     0.10846     0.00000
   -0.00060     0.00000     0.01437
```

Its principal masses are 9.2 along [−1 0 0], over 30 along [0 0 −1] and over 30 along [0 −1 0]. The conductivity mass of grains side by side is their harmonic mean, 23.5 mₑ. The Fermi level lies 0.250 eV from the edge, inside the gap, where one parabolic band of free electrons would hold 1.57×10¹⁵ per cm³. The density-of-states mass is therefore (1.00×10¹⁷/1.57×10¹⁵)^(2/3) = 16.0 mₑ.

With four different tenths of the k-points left out of the fit, though never the two at the edges, the conductivity mass is 23.62, 23.58, 23.71 and 23.52. Its largest change, 0.22 mₑ, is taken as the error from the sampling.

For electrons at 300 K, BoltzTraP2 returned these densities and conductivities, with σ/τ in 10¹⁶ S/(m s):

| Fermi level into the band (eV) | Electrons per cm³ | xx | xy | xz | yy | yz | zz |
| --- | --- | --- | --- | --- | --- | --- | --- |
| −0.296 | 1.06×10¹⁶ | 0.0005 | 0.0000 | −0.0004 | 0.0119 | 0.0000 | 0.0014 |
| −0.276 | 2.30×10¹⁶ | 0.0011 | 0.0000 | −0.0008 | 0.0257 | 0.0000 | 0.0030 |
| −0.256 | 4.98×10¹⁶ | 0.0023 | 0.0000 | −0.0017 | 0.0558 | 0.0000 | 0.0066 |
| −0.236 | 1.08×10¹⁷ | 0.0051 | 0.0000 | −0.0036 | 0.1209 | 0.0000 | 0.0143 |
| −0.216 | 2.34×10¹⁷ | 0.0110 | 0.0000 | −0.0078 | 0.2619 | 0.0000 | 0.0309 |
| −0.196 | 5.07×10¹⁷ | 0.0239 | 0.0000 | −0.0170 | 0.5677 | 0.0000 | 0.0670 |
| −0.176 | 1.10×10¹⁸ | 0.0518 | 0.0000 | −0.0367 | 1.2302 | 0.0000 | 0.1452 |
| −0.156 | 2.38×10¹⁸ | 0.1122 | 0.0000 | −0.0795 | 2.6649 | 0.0000 | 0.3145 |
| −0.136 | 5.16×10¹⁸ | 0.2428 | 0.0000 | −0.1720 | 5.7681 | 0.0000 | 0.6803 |
| −0.116 | 1.12×10¹⁹ | 0.5245 | 0.0000 | −0.3709 | 12.4637 | 0.0000 | 1.4681 |
| −0.096 | 2.41×10¹⁹ | 1.1287 | 0.0000 | −0.7952 | 26.8343 | 0.0000 | 3.1519 |
| −0.076 | 5.16×10¹⁹ | 2.4095 | 0.0000 | −1.6840 | 57.3304 | 0.0000 | 6.6940 |

Between those rows, the 1.0×10¹⁷ electrons per cm³ of a net doping of 10¹⁷ have this σ/τ, in the same unit:

```
    0.004711     0.000000    -0.003342
    0.000000     0.111916     0.000000
   -0.003342     0.000000     0.013214
```

Dividing by ne²/mₑ = 0.2818, also in that unit, gives 1/m in 1/mₑ:

```
    0.01672     0.00000    -0.01186
    0.00000     0.39715     0.00000
   -0.01186     0.00000     0.04689
```

Its principal masses are 2.5 along [−1 0 0], 20 along [0 1 −2] and over 30 along (0.95, 0.00, 0.33). The conductivity mass of grains side by side is their harmonic mean, 6.51 mₑ. The Fermi level lies 0.238 eV from the edge, inside the gap, where one parabolic band of free electrons would hold 2.48×10¹⁵ per cm³. The density-of-states mass is therefore (1.00×10¹⁷/2.48×10¹⁵)^(2/3) = 11.8 mₑ.

With four different tenths of the k-points left out of the fit, though never the two at the edges, the conductivity mass is 6.529, 6.551, 6.527 and 6.537. Its largest change, 0.040 mₑ, is taken as the error from the sampling. BoltzTraP2's four fits and sums, for both carriers, took 14 s on 4 CPUs (AMD EPYC).

Hotter carriers reach further from the edge, where a band is no longer a parabola and other valleys begin:

| Carriers | T (K) | Lightest | Middle | Heaviest | Conductivity mass | Density-of-states mass |
| --- | --- | --- | --- | --- | --- | --- |
| holes | 300 | 9.22 | over 30 | over 30 | 23.5 | 16.0 |
| holes | 600 | 14.3 | over 30 | over 30 | over 30 | 14.2 |
| holes | 900 | 19.7 | over 30 | over 30 | over 30 | 12.3 |
| electrons | 300 | 2.52 | 19.6 | over 30 | 6.51 | 11.8 |
| electrons | 600 | 4.84 | over 30 | over 30 | 12.6 | 10.9 |
| electrons | 900 | 7.94 | over 30 | over 30 | 20.6 | 10.2 |

### Polarons

A carrier in a polar crystal polarises the ions round it, and drags that cloud along. The coupling comes from the gap between the electronic permittivity ε∞ and the static one ε₀, which were calculated with the infrared response:

```
    3.852     0.000    -0.025
    0.000     7.917     0.000
   -0.025     0.000     4.368
```

```
    7.634     0.000    -0.219
    0.000    11.994     0.000
   -0.219     0.000     7.501
```

For long waves along x, y and z the longitudinal modes are the zeros of ε(ω), and each contributes a part of 1/ε∞ − 1/ε₀, here divided by three for the mean over the directions. The strongest are:

| Wave along | Energy (meV) | Frequency (THz) | Part of 1/ε∞ − 1/ε₀ |
| --- | --- | --- | --- |
| x | 24.7 | 5.96 | 0.0082 |
| x | 122.4 | 29.60 | 0.0068 |
| z | 24.5 | 5.93 | 0.0060 |
| x | 18.2 | 4.41 | 0.0052 |
| x | 11.6 | 2.81 | 0.0044 |
| x | 32.0 | 7.75 | 0.0041 |
| z | 122.4 | 29.61 | 0.0037 |
| x | 21.6 | 5.23 | 0.0037 |
| z | 119.4 | 28.87 | 0.0035 |
| z | 21.7 | 5.25 | 0.0034 |
| z | 11.9 | 2.89 | 0.0033 |
| x | 70.2 | 16.97 | 0.0031 |
| y | 16.9 | 4.09 | 0.0027 |
| z | 39.4 | 9.53 | 0.0024 |
| y | 115.5 | 27.92 | 0.0021 |
| z | 16.6 | 4.01 | 0.0021 |
| y | 71.1 | 17.18 | 0.0021 |
| x | 18.6 | 4.50 | 0.0019 |
| z | 15.1 | 3.65 | 0.0017 |
| y | 19.0 | 4.60 | 0.0016 |
| z | 19.7 | 4.78 | 0.0012 |
| y | 7.0 | 1.68 | 0.0011 |
| z | 17.0 | 4.12 | 0.0011 |
| x | 11.5 | 2.77 | 0.0009 |
| y | 8.3 | 2.01 | 0.0009 |
| x | 19.6 | 4.73 | 0.0008 |
| z | 27.8 | 6.72 | 0.0008 |
| y | 19.7 | 4.77 | 0.0008 |
| y | 30.6 | 7.39 | 0.0008 |
| x | 114.7 | 27.74 | 0.0006 |

All of them add up to 0.0891. They are replaced by the one phonon that a slow carrier would absorb as often, which is 25.8 meV at 300 K.

For holes, with their conductivity mass at 300 K, Fröhlich's coupling is α = (1/ε∞ − 1/ε₀) √(m Ry/ħω) = 0.0891 × √(23.5 × 13.606/0.0258) = 9.92. Feynman's model ties the carrier by a spring to a second particle that stands for the cloud, and chooses its two frequencies v and w, in units of ω, to make the energy least. At 0 K they are 12.24 and 1.21, which binds the polaron by 343 meV. At 300 K the free energy is least for 17.80 and 3.20. The length √(ħ/mω) is 3.5 Å, so the radius is 3.5 × √(3v/(2(v² − w²))) = 1.0 Å. That is under 5 Å, no more than a few bonds, so the continuum fails: its binding isn't to be believed, and its mass and mobility aren't given. Such a carrier is likely to trap itself on one site and move by hopping.

For electrons, with their conductivity mass at 300 K, Fröhlich's coupling is α = (1/ε∞ − 1/ε₀) √(m Ry/ħω) = 0.0891 × √(6.51 × 13.606/0.0258) = 5.22. Feynman's model ties the carrier by a spring to a second particle that stands for the cloud, and chooses its two frequencies v and w, in units of ω, to make the energy least. At 0 K they are 4.14 and 2.08, which binds the polaron by 147 meV. At 300 K the free energy is least for 10.01 and 5.05. The length √(ħ/mω) is 6.7 Å, so the radius is 6.7 × √(3v/(2(v² − w²))) = 3.0 Å. That is under 5 Å, no more than a few bonds, so the continuum fails: its binding isn't to be believed, and its mass and mobility aren't given. Such a carrier is likely to trap itself on one site and move by hopping.

| Carriers | T (K) | Phonon (meV) | α | v | w | Radius (Å) |
| --- | --- | --- | --- | --- | --- | --- |
| holes | 300 | 25.8 | 9.92 | 17.80 | 3.20 | 1.0 |
| holes | 600 | 27.1 | 9.67 | 22.88 | 7.74 | 0.94 |
| holes | 900 | 27.3 | 9.63 | 29.30 | 12.92 | 0.87 |
| electrons | 300 | 25.8 | 5.22 | 10.01 | 5.05 | 3.0 |
| electrons | 600 | 27.1 | 5.09 | 16.25 | 10.29 | 2.6 |
| electrons | 900 | 27.3 | 5.07 | 22.78 | 15.88 | 2.3 |

The model takes one round, parabolic band, with its mass at 300 K in every row, and one phonon, and leaves out the short-range pull of the lattice, which can trap a carrier even where the radius is large.

### The undoped crystal, and its dopants

A band holds carriers as N = 2(m kT/2πħ²)^(3/2) levels at its edge would, with m the density-of-states mass above. Heat then excites nᵢ = √(N_c N_v) exp(−E_g/2kT) of each kind. The gap is 1.017 + 1.319 = 2.336 eV, with the correction from the dielectric-dependent hybrid of r²SCAN, and is kept at its value for atoms at rest. Hybrids differ in how much exact exchange they mix in, and so in the gap. In the calculation of this polymorph's optics, HSE06 widens it by 2.024 − 1.026 = 0.998 eV. That would multiply nᵢ at 300 K by exp((1.319 − 0.998) eV/2kT), which is about 500, and shows how uncertain nᵢ is.

| T (K) | N_c (per cm³) | N_v (per cm³) | E_g/2kT | nᵢ (per cm³) | Fermi level above the valence top (eV) |
| --- | --- | --- | --- | --- | --- |
| 300 | 1.01×10²¹ | 1.60×10²¹ | 45.19 | 30.2 | 1.174 |
| 600 | 2.56×10²¹ | 3.81×10²¹ | 22.59 | 4.81×10¹¹ | 1.178 |
| 900 | 4.25×10²¹ | 5.62×10²¹ | 15.06 | 1.40×10¹⁵ | 1.179 |

A singly charged acceptor that kept the band's shape would hold one of its holes as a hydrogen atom does. With the mean static permittivity of 9.043, it is bound by 13.606 eV × 23.5/9.043² = 3910 meV, at a radius of 0.529 Å × 9.043/23.5 = 0.20 Å. That is under 5 Å, too small for this picture, so the real level depends on the dopant and is likely to be deep.

A singly charged donor that kept the band's shape would hold one of its electrons as a hydrogen atom does. With the mean static permittivity of 9.043, it is bound by 13.606 eV × 6.51/9.043² = 1080 meV, at a radius of 0.529 Å × 9.043/6.51 = 0.73 Å. That is under 5 Å, too small for this picture, so the real level depends on the dopant and is likely to be deep.

### Limits

A mass's error bar is its largest change when a tenth of the k-points is left out of the fit. That covers the sampling alone, and not the functional or the model. Two of the holes' bands meet within 0.1 eV of the edge. The series rounds such a crossing, which can move the mass by more than its error bar. Two of the electrons' bands meet within 0.1 eV of the edge. The series rounds such a crossing, which can move the mass by more than its error bar. Spin–orbit coupling is left out of S43, though heavy elements make up much of a band edge in the run that relaxed the cell, so that side's mass is uncertain. No Boltzmann mobility is given for holes. The holes' conductivity mass is over 3 electron masses, so they would go only about an atomic spacing between collisions, and band transport doesn't describe them. No Boltzmann mobility is given for electrons. The electrons' conductivity mass is over 3 electron masses, so they would go only about an atomic spacing between collisions, and band transport doesn't describe them. Whether the crystal can be doped is a question for its defects.
